# Phonon polaritons: BaSrV3PbO9, polymorph F1

The nominal charges in BaSrV3PbO9 are Ba +2, Sr +2, V +4, Pb +2 and O -2.

## Ordering F1-79 (P1)

It stands for 63% of the polymorph at 300 K. Its modes are its own, so what follows isn't averaged with other orderings.

The modes are from r²SCAN+rVV10 with a Hubbard U of 5.06 eV on V, and the response to a field from HSE06, in our DFT code. The log of the vibrations tells of the spins and the U.

Light and a polar vibration of the same frequency mix into a phonon polariton. Its wave vector is k = 2πν√ε(ν), where ε(ν) is ε∞ plus each mode's S/(ν₀² − ν²). The strengths S follow from the Born charges and the modes, and are printed in the log of the infrared spectrum.

With ε∞ of 6.443, 6.452 and 6.389 along x, y and z, and without damping, these give the following. A dash marks a negative permittivity, at which no wave travels. Only the diagonal is used, which is approximate in a crystal of this low symmetry.

| cm⁻¹ | ε xx | ε yy | ε zz | k/2π along x, y, z's fields (cm⁻¹) |
| --- | --- | --- | --- | --- |
| 15.4 | 300.48 | 381.60 | 82.64 | 267 301 140 |
| 30.4 | 128.36 | -14.04 | 76.93 | 344 – 267 |
| 45.4 | 234.35 | 128.52 | 92.63 | 695 515 437 |
| 60.4 | -11.51 | -43.31 | 181.84 | – – 814 |
| 75.4 | 35.85 | 35.79 | 187.82 | 451 451 1033 |
| 90.4 | 568.50 | 159.07 | 242.02 | 2155 1140 1406 |
| 105.4 | 57.96 | 42.36 | 51.35 | 802 686 755 |
| 120.4 | 146.27 | 202.53 | 66.95 | 1456 1713 985 |
| 135.4 | 37.42 | 18.29 | -17.46 | 828 579 – |
| 150.4 | 1686.35 | -191.89 | 136.13 | 6176 – 1755 |
| 165.4 | -52.45 | 29.76 | -122.68 | – 902 – |
| 180.4 | -927.61 | -82.89 | 31.25 | – – 1008 |
| 195.4 | -99.17 | -322.72 | 85.11 | – – 1803 |
| 210.4 | -157.55 | 10.81 | 100.83 | – 692 2113 |
| 225.4 | 261.84 | 136.67 | 283.11 | 3647 2635 3793 |
| 240.4 | 2075.14 | 157.92 | 1041.14 | 10951 3021 7757 |
| 255.4 | -41.10 | -55.38 | 1492.97 | – – 9868 |
| 270.4 | -79.74 | -16.72 | -121.64 | – – – |
| 285.4 | 11.98 | 47.03 | -79.46 | 988 1957 – |
| 300.4 | -199.86 | -35.08 | -52.75 | – – – |
| 315.4 | -31.09 | -28.11 | -41.74 | – – – |
| 330.4 | -40.16 | -44.16 | -28.53 | – – – |
| 345.4 | -24.88 | -24.44 | -23.41 | – – – |
| 360.4 | -23.03 | -9.17 | -6.91 | – – – |
| 375.4 | -14.83 | -15.17 | -14.62 | – – – |
| 390.4 | -12.53 | -12.46 | -10.37 | – – – |
| 405.4 | -9.01 | -4.90 | -12.73 | – – – |
| 420.4 | -8.91 | -11.38 | -6.48 | – – – |
| 435.4 | -5.06 | -5.05 | -4.59 | – – – |
| 450.4 | -1.57 | -1.25 | -1.35 | – – – |
| 465.4 | 1.95 | 2.26 | 1.98 | 649 699 655 |
| 480.4 | 4.27 | 2.15 | 6.93 | 992 705 1265 |
| 495.4 | 11.55 | 11.66 | 10.39 | 1684 1691 1597 |
| 510.4 | 42.13 | 45.73 | 28.54 | 3313 3452 2727 |
| 525.4 | -2.26 | 242.07 | 116.79 | – 8175 5678 |
| 540.4 | 21.36 | 170.25 | -29.99 | 2498 7051 – |
| 555.4 | -2.72 | -16.78 | -16.04 | – – – |
| 570.4 | -18.76 | -21.82 | -11.07 | – – – |
| 585.4 | -12.48 | -13.16 | -7.91 | – – – |
| 600.4 | -8.92 | -9.26 | -5.91 | – – – |
| 615.4 | -6.77 | -6.97 | -4.46 | – – – |
| 630.4 | -5.26 | -5.39 | -3.30 | – – – |
| 645.4 | -4.11 | -4.21 | -2.31 | – – – |
| 660.4 | -3.20 | -3.27 | -1.34 | – – – |
| 675.4 | -2.44 | -2.50 | 0.87 | – – 630 |
| 690.4 | -1.80 | -1.84 | -0.93 | – – – |
| 705.4 | -1.24 | -1.28 | 0.37 | – – 427 |
| 720.4 | -0.75 | -0.79 | 2.67 | – – 1177 |
| 735.4 | -0.33 | -0.36 | -4.51 | – – – |
| 750.4 | 0.09 | 0.04 | -0.27 | 227 158 – |
| 765.4 | -0.27 | 0.37 | -0.97 | – 466 – |
| 780.4 | 0.67 | 0.68 | 1.20 | 640 645 855 |
| 795.4 | 0.94 | 0.79 | -0.41 | 772 707 – |
| 810.4 | 1.21 | 1.20 | 0.74 | 890 888 699 |
| 825.4 | 1.46 | 1.45 | 1.12 | 997 992 875 |
| 840.4 | 1.69 | 1.68 | 1.46 | 1092 1088 1016 |
| 855.4 | 1.90 | 1.89 | 1.73 | 1178 1175 1125 |
| 870.4 | 2.09 | 2.08 | 1.96 | 1258 1255 1219 |
| 885.4 | 2.27 | 2.26 | 2.17 | 1333 1331 1304 |
| 900.4 | 2.43 | 2.43 | 2.35 | 1405 1402 1381 |
| 915.4 | 2.59 | 2.58 | 2.52 | 1473 1471 1454 |
| 930.4 | 2.74 | 2.73 | 2.68 | 1539 1537 1523 |
| 945.4 | 2.87 | 2.87 | 2.83 | 1602 1601 1589 |
| 960.4 | 3.00 | 3.00 | 2.96 | 1664 1663 1653 |
| 975.4 | 3.12 | 3.12 | 3.09 | 1724 1723 1714 |
| 990.4 | 3.24 | 3.23 | 3.21 | 1782 1781 1773 |
| 1005.4 | 3.35 | 3.34 | 3.32 | 1839 1838 1831 |
| 1020.4 | 3.45 | 3.45 | 3.42 | 1895 1894 1888 |

Where some of the whole tensor's principal values are negative and others positive the crystal is hyperbolic, and guides light on cones. These are the ranges over which the number of negative values stays the same, leaving out those narrower than 3 cm⁻¹:

| From (cm⁻¹) | To (cm⁻¹) | Signs |
| --- | --- | --- |
| 23 | 33 | one principal value negative |
| 46 | 50 | one principal value negative |
| 52 | 60 | two negative |
| 79 | 84 | one principal value negative |
| 124 | 128 | one principal value negative |
| 166 | 170 | two negative |
| 175 | 180 | one principal value negative |
| 180 | 185 | one principal value negative |
| 185 | 194 | one principal value negative |
| 194 | 198 | one principal value negative |
| 204 | 207 | one principal value negative |
| 210 | 215 | one principal value negative |
| 216 | 219 | one principal value negative |
| 220 | 227 | one principal value negative |
| 236 | 241 | one principal value negative |
| 246 | 249 | all three negative |
| 250 | 253 | all three negative |
| 258 | 261 | all three negative |
| 264 | 270 | two negative |
| 275 | 279 | two negative |
| 280 | 290 | two negative |
| 308 | 312 | all three negative |
| 326 | 333 | all three negative |
| 333 | 339 | all three negative |
| 342 | 351 | all three negative |
| 352 | 355 | all three negative |
| 363 | 373 | all three negative |
| 374 | 378 | all three negative |
| 386 | 396 | all three negative |
| 397 | 400 | all three negative |
| 404 | 408 | two negative |
| 418 | 423 | all three negative |
| 425 | 429 | all three negative |
| 433 | 441 | all three negative |
| 445 | 451 | all three negative |
| 529 | 535 | all three negative |
| 535 | 539 | two negative |
| 545 | 548 | all three negative |
| 550 | 553 | two negative |
| 554 | 559 | two negative |
| 561 | 572 | all three negative |
| 573 | 673 | all three negative |
| 673 | 679 | two negative |
| 680 | 701 | all three negative |
| 701 | 730 | two negative |
| 730 | 734 | all three negative |
| 734 | 751 | two negative |
| 751 | 756 | two negative |
| 756 | 761 | one principal value negative |
| 785 | 793 | one principal value negative |
| 794 | 798 | one principal value negative |

A flat face binds a surface polariton near where ε rises through −1, and a small sphere resonates where it rises through −2. Taking each axis as if it were isotropic, and leaving out crossings that lie within 1 cm⁻¹ of a mode with strength along that axis:

| Axis | ε = −1 (cm⁻¹) | ε = −2 (cm⁻¹) |
| --- | --- | --- |
| x | 28, 43, 48, 61, 65, 67, 107, 140, 143, 186, 197, 217, 236, 268, 305, 316, 321, 382, 400, 406, 453, 544, 555, 713 | 28, 43, 48, 61, 65, 67, 107, 140, 143, 197, 217, 236, 268, 282, 305, 316, 321, 381, 400, 406, 449, 544, 555, 685 |
| y | 31, 43, 65, 68, 153, 168, 182, 198, 200, 210, 217, 222, 236, 277, 298, 301, 316, 406, 415, 451, 479, 537, 714 | 31, 43, 65, 68, 127, 153, 168, 182, 198, 200, 210, 217, 222, 236, 277, 298, 301, 316, 406, 415, 448, 478, 537, 687 |
| z | 68, 242, 245, 254, 263, 401, 456, 491, 503, 518, 665, 690, 746, 777, 790 | 68, 173, 242, 245, 254, 263, 400, 448, 491, 503, 518, 650, 685, 741, 777, 788 |

With a break of under 0.5 cm⁻¹ taken as none, the widest band in which ε is under −1 is 556.5–712.6 cm⁻¹ along x, 558.8–713.8 cm⁻¹ along y and 528.1–664.8 cm⁻¹ along z. Such a band can end within 1 cm⁻¹ of a mode, and so at a crossing that the table leaves out.

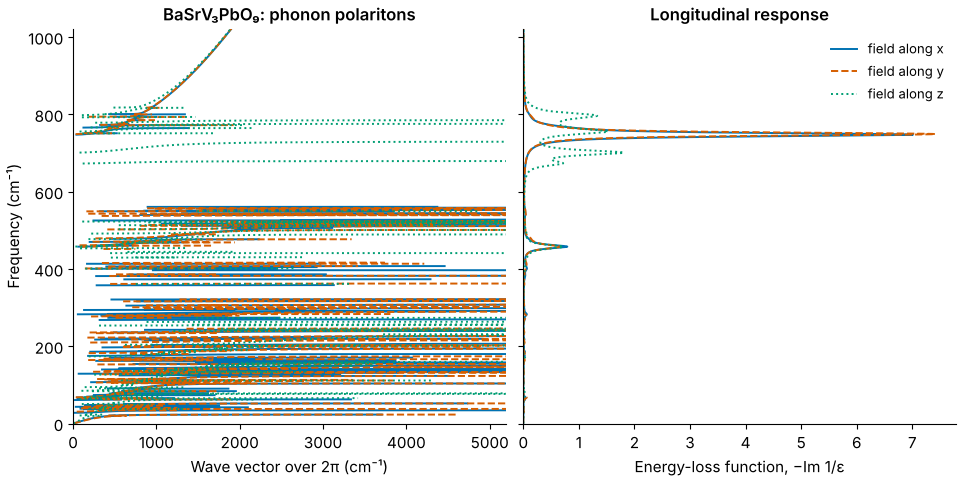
Left: the dispersion of light in ordering F1-79 (P1), without damping, for a field along each Cartesian axis. No wave travels where a curve is missing. Right: the energy-loss function with the assumed widths, which peaks at the longitudinal frequencies.

The widest ranges over which it is hyperbolic without a break, on a grid with steps of 0.17 cm⁻¹, are 216–246, 701–730 and 734–761 cm⁻¹.

## Ordering F1-491 (P1)

It stands for 17% of the polymorph at 300 K. Its modes are its own, so what follows isn't averaged with other orderings.

The modes are from r²SCAN+rVV10 with a Hubbard U of 5.06 eV on V, and the response to a field from HSE06, in our DFT code. The log of the vibrations tells of the spins and the U. The mode at 44.4i cm⁻¹ (A) is imaginary by more than its noise of 4.1 cm⁻¹. The energy falls along an imaginary mode, so by these force constants the relaxed structure is a saddle point and not a minimum. A harmonic calculation doesn't tell how far the atoms would move, or whether thermal or zero-point motion would keep this structure on average. There is no test on a finer k-mesh or at a higher cutoff of the mode at 44.4i cm⁻¹ (A). Such modes are left out below.

Light and a polar vibration of the same frequency mix into a phonon polariton. Its wave vector is k = 2πν√ε(ν), where ε(ν) is ε∞ plus each mode's S/(ν₀² − ν²). The strengths S follow from the Born charges and the modes, and are printed in the log of the infrared spectrum.

With ε∞ of 6.421, 6.425 and 6.550 along x, y and z, and without damping, these give the following. A dash marks a negative permittivity, at which no wave travels. Only the diagonal is used, which is approximate in a crystal of this low symmetry.

| cm⁻¹ | ε xx | ε yy | ε zz | k/2π along x, y, z's fields (cm⁻¹) |
| --- | --- | --- | --- | --- |
| 15.4 | 440.58 | 441.81 | 78.38 | 323 324 136 |
| 30.4 | 120.20 | 305.64 | 82.33 | 333 531 276 |
| 45.4 | -41.16 | 2.49 | 92.37 | – 72 436 |
| 60.4 | -4.32 | 55.36 | 128.73 | – 449 685 |
| 75.4 | 100.82 | 88.82 | 56.27 | 757 711 566 |
| 90.4 | -10.29 | -31.30 | 44.82 | – – 605 |
| 105.4 | 104.65 | 4.24 | 91.57 | 1078 217 1009 |
| 120.4 | 135.79 | 108.57 | 176.92 | 1403 1255 1601 |
| 135.4 | -24.93 | -100.61 | -21.18 | – – – |
| 150.4 | 362.98 | 90.82 | 464.97 | 2865 1433 3243 |
| 165.4 | -60.34 | -208.35 | 295.96 | – – 2845 |
| 180.4 | 13.02 | 32.45 | 89.10 | 651 1028 1703 |
| 195.4 | 140.65 | 143.51 | 181.48 | 2317 2341 2632 |
| 210.4 | 8.94 | -47.81 | 201.73 | 629 – 2988 |
| 225.4 | -47.54 | -3.62 | -398.27 | – – – |
| 240.4 | -445.16 | -3604.96 | -60.72 | – – – |
| 255.4 | -1.00 | -3.85 | 19.41 | – – 1125 |
| 270.4 | -162.13 | -215.16 | -128.06 | – – – |
| 285.4 | -105.04 | -74.70 | -80.03 | – – – |
| 300.4 | 348.10 | 30.60 | -71.95 | 5605 1662 – |
| 315.4 | -62.58 | 11.11 | -44.56 | – 1051 – |
| 330.4 | -40.02 | -47.86 | -29.79 | – – – |
| 345.4 | -26.14 | -21.09 | -20.76 | – – – |
| 360.4 | -24.18 | -24.46 | -17.71 | – – – |
| 375.4 | -15.41 | -15.14 | -18.88 | – – – |
| 390.4 | -7.97 | -9.57 | -9.82 | – – – |
| 405.4 | -9.69 | 19.73 | -13.07 | – 1801 – |
| 420.4 | -7.95 | -6.88 | -6.84 | – – – |
| 435.4 | -6.01 | -4.78 | -3.40 | – – – |
| 450.4 | -1.87 | -1.16 | -0.33 | – – – |
| 465.4 | 1.71 | 2.19 | 2.61 | 608 689 752 |
| 480.4 | 7.01 | 7.25 | 3.14 | 1272 1293 851 |
| 495.4 | 13.60 | 13.84 | 14.78 | 1827 1843 1905 |
| 510.4 | 86.71 | 62.61 | 53.83 | 4753 4039 3745 |
| 525.4 | 1.82 | -5.11 | 82.87 | 709 – 4783 |
| 540.4 | 5.71 | 8.25 | -62.28 | 1291 1552 – |
| 555.4 | -34.48 | -33.84 | -20.92 | – – – |
| 570.4 | -15.62 | -15.01 | -13.08 | – – – |
| 585.4 | -10.49 | -9.95 | -11.50 | – – – |
| 600.4 | -7.78 | -7.28 | -7.75 | – – – |
| 615.4 | -5.99 | -5.53 | -5.84 | – – – |
| 630.4 | -4.69 | -4.26 | -4.45 | – – – |
| 645.4 | -3.67 | -3.27 | -3.33 | – – – |
| 660.4 | -2.84 | -2.46 | -2.37 | – – – |
| 675.4 | -2.15 | -1.79 | -1.46 | – – – |
| 690.4 | -1.56 | -1.22 | -0.41 | – – – |
| 705.4 | -1.05 | -0.72 | 3.71 | – – 1358 |
| 720.4 | -0.60 | -0.29 | -1.39 | – – – |
| 735.4 | -0.19 | 0.10 | 0.17 | – 236 304 |
| 750.4 | 0.17 | 0.45 | 3.52 | 308 505 1407 |
| 765.4 | 0.50 | 0.77 | -1.46 | 539 671 – |
| 780.4 | 0.79 | 1.05 | 0.39 | 695 801 488 |
| 795.4 | 1.07 | 1.32 | -3.34 | 821 913 – |
| 810.4 | 1.32 | 1.56 | 0.79 | 930 1011 722 |
| 825.4 | 1.55 | 1.78 | 0.89 | 1027 1101 780 |
| 840.4 | 1.76 | 1.98 | 1.26 | 1115 1184 944 |
| 855.4 | 1.96 | 2.17 | 1.55 | 1197 1261 1066 |
| 870.4 | 2.14 | 2.35 | 1.80 | 1274 1334 1169 |
| 885.4 | 2.31 | 2.52 | 2.03 | 1347 1404 1261 |
| 900.4 | 2.48 | 2.67 | 2.23 | 1417 1471 1344 |
| 915.4 | 2.63 | 2.81 | 2.41 | 1484 1536 1421 |
| 930.4 | 2.77 | 2.95 | 2.58 | 1548 1598 1494 |
| 945.4 | 2.90 | 3.08 | 2.74 | 1610 1658 1564 |
| 960.4 | 3.03 | 3.20 | 2.88 | 1671 1717 1630 |
| 975.4 | 3.15 | 3.31 | 3.02 | 1730 1775 1694 |
| 990.4 | 3.26 | 3.42 | 3.14 | 1788 1831 1756 |
| 1005.4 | 3.36 | 3.52 | 3.26 | 1844 1886 1817 |

Where some of the whole tensor's principal values are negative and others positive the crystal is hyperbolic, and guides light on cones. These are the ranges over which the number of negative values stays the same, leaving out those narrower than 3 cm⁻¹:

| From (cm⁻¹) | To (cm⁻¹) | Signs |
| --- | --- | --- |
| 20 | 29 | one principal value negative |
| 34 | 41 | one principal value negative |
| 42 | 49 | one principal value negative |
| 50 | 54 | one principal value negative |
| 54 | 61 | one principal value negative |
| 85 | 95 | one principal value negative |
| 146 | 151 | one principal value negative |
| 159 | 164 | one principal value negative |
| 164 | 168 | two negative |
| 174 | 183 | one principal value negative |
| 201 | 204 | one principal value negative |
| 205 | 208 | two negative |
| 208 | 213 | one principal value negative |
| 215 | 219 | one principal value negative |
| 222 | 230 | two negative |
| 230 | 236 | one principal value negative |
| 237 | 240 | two negative |
| 247 | 254 | two negative |
| 254 | 261 | one principal value negative |
| 263 | 267 | two negative |
| 272 | 276 | all three negative |
| 285 | 289 | all three negative |
| 295 | 298 | two negative |
| 309 | 313 | two negative |
| 318 | 324 | all three negative |
| 324 | 329 | all three negative |
| 333 | 340 | all three negative |
| 340 | 349 | all three negative |
| 353 | 357 | all three negative |
| 358 | 365 | all three negative |
| 365 | 369 | all three negative |
| 370 | 373 | all three negative |
| 374 | 380 | all three negative |
| 380 | 388 | all three negative |
| 391 | 395 | all three negative |
| 408 | 414 | all three negative |
| 415 | 426 | all three negative |
| 427 | 431 | all three negative |
| 433 | 439 | all three negative |
| 440 | 449 | all three negative |
| 537 | 546 | two negative |
| 548 | 562 | all three negative |
| 562 | 579 | all three negative |
| 580 | 694 | all three negative |
| 695 | 709 | two negative |
| 712 | 728 | two negative |
| 728 | 734 | two negative |
| 734 | 756 | one principal value negative |
| 759 | 776 | one principal value negative |
| 794 | 801 | one principal value negative |
| 801 | 804 | one principal value negative |

A flat face binds a surface polariton near where ε rises through −1, and a small sphere resonates where it rises through −2. Taking each axis as if it were isotropic, and leaving out crossings that lie within 1 cm⁻¹ of a mode with strength along that axis:

| Axis | ε = −1 (cm⁻¹) | ε = −2 (cm⁻¹) |
| --- | --- | --- |
| x | 26, 35, 46, 61, 91, 143, 147, 175, 179, 210, 219, 229, 255, 311, 399, 454, 488, 513, 525, 539, 707 | 26, 35, 46, 61, 91, 143, 147, 175, 210, 219, 229, 255, 311, 399, 449, 513, 525, 539, 679 |
| y | 25, 45, 57, 93, 105, 130, 158, 212, 226, 256, 289, 396, 451, 538, 697 | 25, 45, 57, 93, 105, 130, 158, 212, 226, 256, 289, 396, 407, 446, 538, 671 |
| z | 73, 85, 125, 186, 201, 254, 401, 446, 454, 523, 535, 683, 723, 798 | 73, 85, 125, 186, 200, 254, 400, 443, 454, 523, 667, 718, 764, 796 |

With a break of under 0.5 cm⁻¹ taken as none, the widest band in which ε is under −1 is 548.4–706.9 cm⁻¹ along x, 548.4–696.8 cm⁻¹ along y and 580.4–682.6 cm⁻¹ along z. Such a band can end within 1 cm⁻¹ of a mode, and so at a crossing that the table leaves out.

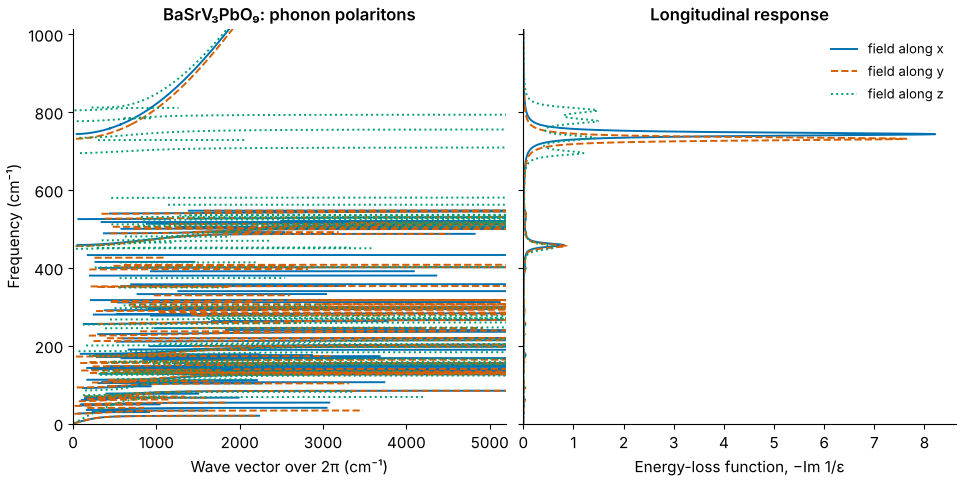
Left: the dispersion of light in ordering F1-491 (P1), without damping, for a field along each Cartesian axis. No wave travels where a curve is missing. Right: the energy-loss function with the assumed widths, which peaks at the longitudinal frequencies.

The widest ranges over which it is hyperbolic without a break, on a grid with steps of 0.17 cm⁻¹, are 712–776, 34–61 and 246–270 cm⁻¹.

## Warnings and later runs



Further known sources of error: a numerical error that none of the above covers.
